# Adsorption of small molecules: Eu3Nb4CrO16, polymorph S1

The nominal charges in Eu3Nb4CrO16 are Eu +3, Nb +5, Cr +3 and O -2.

## Set-up

The slabs are cut from polymorph S1 as the search found it, since its DFT run took no relaxation step. Its indices are those of the surface energies.

The adsorption energy is E = E_both − E_slab − E_molecule, which is negative where the molecule binds. It bears on how the crystal takes to air, and on its use as a sensor or a catalyst.

The face is (010), on its best cut. It is in a slab of 192 atoms whose surface cell is 10.49 by 19.93 Å at 85.3°, with one molecule in it. The sites are searched in PET-MAD, an open machine-learned potential trained on r²SCAN, with the D3 dispersion correction added. In each try the molecule is turned at random, lowered at a random place until it touches, and relaxed together with 16 of the slab's atoms. Those over 4 Å under the top are held. So are the magnetic atoms and their nearest neighbours, out to 1.15 times each one's shortest distance, where PET-OMat had relaxed them, since PET-MAD has no spin. Any binding to them is therefore unsure, in either direction. Water is also started split, as OH and H. A molecule counts as split if its own bonds have changed. After each try the molecule is taken away and the face relaxed again. If that lies over 0.05 eV under the clean face, the molecule has also set off a change of the face, and E_slab is the changed face's energy. A try doesn't count if it gains over 6 eV, if it only swaps an H with the slab, or if the molecule or a piece of it ends over 4.5 Å from the slab.

## The search

PET-MAD returned −1855.5266 eV for the clean slab, and the following for the molecules alone.

| Molecule | Energy (eV) | Bonds (Å) |
| --- | --- | --- |
| H₂O | −15.3019 | O–H 0.96, O–H 0.96 |
| CO₂ | −24.7570 | C–O 1.16, C–O 1.16 |
| CO | −16.0395 | O–C 1.13 |
| NH₃ | −20.7768 | N–H 1.01, N–H 1.01, N–H 1.01 |

### H₂O

The contacts are the shortest distance from each of the molecule's elements to the slab, and name the molecule's atom first. The height is its mean above the face's outermost atom.

| Started | Ended | Energy (eV) | E_slab (eV) | Adsorption energy (eV) | Its bonds (Å) | Closest contacts (Å) | Height (Å) | Face's largest move (Å) | Counts |
| --- | --- | --- | --- | --- | --- | --- | --- | --- | --- |
| whole | whole | −1871.9997 | −1855.5266 | −1.171 | O–H 0.96, O–H 0.97 | H–O 2.04, O–Eu 2.48 | 1.07 | 0.02 | yes |
| whole | whole | −1871.9869 | −1855.5266 | −1.158 | O–H 0.96, O–H 0.97 | H–O 2.02, O–Eu 2.48 | 1.09 | 0.02 | yes |
| whole | whole | −1871.9868 | −1855.5266 | −1.158 | O–H 0.96, O–H 0.97 | H–O 2.02, O–Eu 2.48 | 1.09 | 0.02 | yes |
| whole | whole | −1871.9868 | −1855.5266 | −1.158 | O–H 0.96, O–H 0.97 | H–O 2.03, O–Eu 2.48 | 1.09 | 0.02 | yes |
| whole | whole | −1871.9191 | −1855.5266 | −1.091 | O–H 0.96, O–H 0.96 | O–Cr 1.98, H–O 2.34 | 1.72 | 0.01 | yes |
| split | whole | −1871.8748 | −1855.5266 | −1.046 | O–H 0.96, O–H 0.96 | H–O 2.39, O–Eu 2.45 | 1.51 | 0.01 | yes |
| whole | whole | −1871.8360 | −1855.5266 | −1.008 | O–H 0.96, O–H 0.96 | H–O 2.19, O–Eu 2.46 | 1.75 | 0.00 | yes |
| whole | whole | −1871.8253 | −1855.5266 | −0.997 | O–H 0.96, O–H 0.96 | H–O 2.26, O–Eu 2.47 | 1.76 | 0.00 | yes |
| split | split | −1870.5672 | −1855.5266 | 0.261 | O–H 0.96 | H–O 0.96, O–Eu 2.09 | 0.87 | 0.25 | yes |
| split | split | −1870.0534 | −1855.5266 | 0.775 | O–H 0.96 | H–O 0.97, O–Eu 2.09 | 0.86 | 0.23 | yes |
| split | split | −1867.8112 | −1855.5266 | 3.017 | O–H 0.96 | H–Eu 2.03, O–Eu 2.15 | 0.57 | 0.10 | yes |
| split | split | −1867.6739 | −1855.5266 | 3.155 | O–H 0.96 | H–Cr 1.69, O–O 2.41 | 1.48 | 0.03 | yes, though still falling |
| split | split | −1867.5442 | −1855.5266 | 3.284 | H–H 0.75 | O–O 1.41, H–O 2.36 | 0.71 | 0.14 | yes |
| split | split | −1867.1920 | −1855.5266 | 3.637 | H–H 0.75 | O–O 1.42, H–O 2.23 | 0.88 | 0.15 | yes |

### CO₂

| Started | Ended | Energy (eV) | E_slab (eV) | Adsorption energy (eV) | Its bonds (Å) | Closest contacts (Å) | Height (Å) | Face's largest move (Å) | Counts |
| --- | --- | --- | --- | --- | --- | --- | --- | --- | --- |
| whole | whole | −1881.0396 | −1855.5266 | −0.756 | C–O 1.15, C–O 1.16 | O–Eu 2.62, C–O 2.84 | 1.81 | 0.01 | yes |
| whole | whole | −1880.9878 | −1855.5266 | −0.704 | C–O 1.15, C–O 1.17 | O–Eu 2.59, C–O 2.76 | 2.18 | 0.01 | yes |
| whole | whole | −1880.9464 | −1855.5266 | −0.663 | C–O 1.15, C–O 1.17 | O–Eu 2.64, C–O 2.79 | 2.23 | 0.01 | yes |
| whole | whole | −1880.9200 | −1855.5266 | −0.636 | C–O 1.15, C–O 1.17 | O–Cr 2.30, C–O 2.76 | 2.05 | 0.01 | yes |
| whole | whole | −1880.9196 | −1855.5266 | −0.636 | C–O 1.15, C–O 1.16 | O–Eu 2.70, C–O 2.99 | 2.15 | 0.01 | yes |
| whole | whole | −1880.8746 | −1855.5266 | −0.591 | C–O 1.15, C–O 1.17 | C–O 2.66, O–Eu 2.66 | 1.92 | 0.01 | yes |
| whole | whole | −1880.5308 | −1855.5266 | −0.247 | C–O 1.16, C–O 1.16 | O–O 3.67, C–O 3.86 | 3.64 | 0.00 | yes |

### CO

| Started | Ended | Energy (eV) | E_slab (eV) | Adsorption energy (eV) | Its bonds (Å) | Closest contacts (Å) | Height (Å) | Face's largest move (Å) | Counts |
| --- | --- | --- | --- | --- | --- | --- | --- | --- | --- |
| whole | whole | −1872.7725 | −1855.5266 | −1.207 | O–C 1.14 | C–Cr 1.89, O–Cr 3.02 | 1.76 | 0.02 | yes |
| whole | whole | −1872.0689 | −1855.5266 | −0.503 | O–C 1.12 | C–Eu 2.73, O–O 3.51 | 1.89 | 0.01 | yes |
| whole | whole | −1872.0375 | −1855.5266 | −0.471 | O–C 1.12 | C–Eu 2.75, O–O 3.37 | 1.93 | 0.01 | yes |
| whole | whole | −1871.9449 | −1855.5266 | −0.379 | O–C 1.13 | O–Eu 2.71, C–O 3.49 | 1.92 | 0.01 | yes |
| whole | whole | −1871.9354 | −1855.5266 | −0.369 | O–C 1.12 | O–Eu 2.74, C–O 3.42 | 1.94 | 0.01 | yes |
| whole | whole | −1871.9343 | −1855.5266 | −0.368 | O–C 1.12 | O–Eu 2.74, C–O 3.36 | 1.93 | 0.01 | yes |
| whole | whole | −1871.8562 | −1855.5266 | −0.290 | O–C 1.12 | C–O 2.71, O–O 3.31 | 2.25 | 0.00 | yes |

### NH₃

| Started | Ended | Energy (eV) | E_slab (eV) | Adsorption energy (eV) | Its bonds (Å) | Closest contacts (Å) | Height (Å) | Face's largest move (Å) | Counts |
| --- | --- | --- | --- | --- | --- | --- | --- | --- | --- |
| whole | whole | −1877.5838 | −1855.5266 | −1.280 | N–H 1.01, N–H 1.01, N–H 1.02 | H–O 2.07, N–Eu 2.54 | 1.41 | 0.02 | yes |
| whole | whole | −1877.5133 | −1855.5266 | −1.210 | N–H 1.01, N–H 1.01, N–H 1.02 | H–O 2.11, N–Eu 2.57 | 1.46 | 0.02 | yes |
| whole | whole | −1877.4848 | −1855.5266 | −1.181 | N–H 1.01, N–H 1.01, N–H 1.01 | H–O 2.13, N–Eu 2.58 | 1.46 | 0.02 | yes |
| whole | whole | −1877.4834 | −1855.5266 | −1.180 | N–H 1.01, N–H 1.01, N–H 1.02 | H–O 2.13, N–Eu 2.58 | 1.50 | 0.02 | yes |
| whole | whole | −1877.4826 | −1855.5266 | −1.179 | N–H 1.01, N–H 1.01, N–H 1.01 | H–O 2.17, N–Eu 2.58 | 1.45 | 0.02 | yes |
| whole | whole | −1877.3618 | −1855.5266 | −1.058 | N–H 1.01, N–H 1.01, N–H 1.01 | H–O 2.30, N–Eu 2.60 | 1.90 | 0.00 | yes |
| whole | whole | −1876.4957 | −1855.5266 | −0.192 | N–H 1.01, N–H 1.01, N–H 1.01 | H–O 2.24, N–O 3.21 | 2.90 | 0.01 | yes |

For the most strongly bound try, NH₃, E = −1877.5838 − (−1855.5266) − (−20.7768) = −1.280 eV. The whole search took 14 minutes on a machine with 60 CPU cores.

## Result

| Molecule | PET-MAD (eV) | Closest contacts (Å) |
| --- | --- | --- |
| NH₃ | −1.28 | H–O 2.07, N–Eu 2.54 |
| CO | −1.21 | C–Cr 1.89, O–Cr 3.02 |
| H₂O | −1.17 | H–O 2.04, O–Eu 2.48 |
| CO₂ | −0.76 | O–Eu 2.62, C–O 2.84 |
| H₂O, split | 0.26 | H–O 0.96, O–Eu 2.09 |

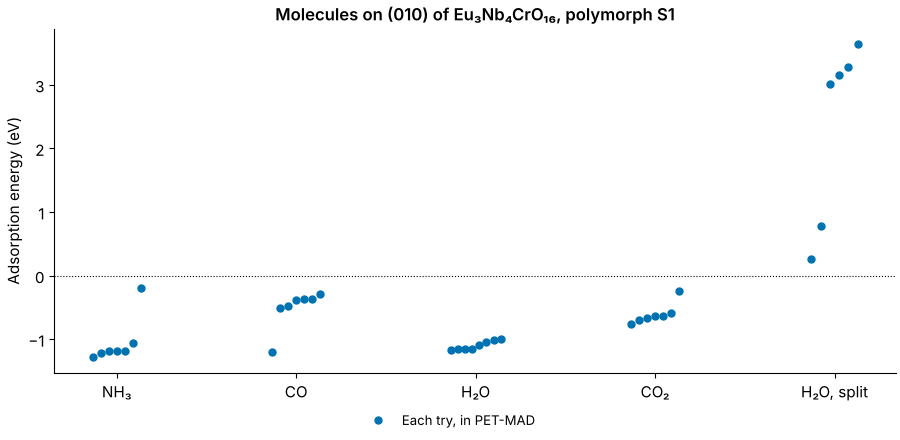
The adsorption energy at the end of each try that counts. Below zero the molecule is bound.

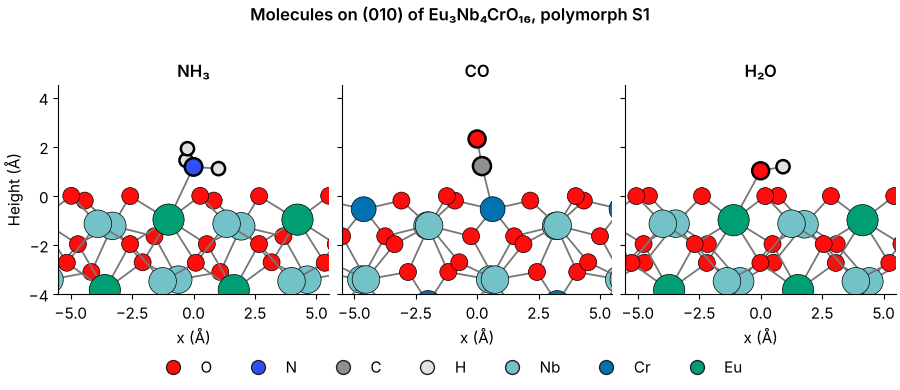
The geometries of the most strongly bound molecules in PET-MAD, seen along y, with a slice of the slab 7.2 Å deep. The molecule's atoms have heavy outlines and are drawn in front, and heights are from the face's outermost atom, which can lie outside the slice.

## Limits

These are static energies at 0 K for one molecule in each cell, with no zero-point energy or entropy. No barrier to splitting was calculated, and a search from random starts can miss the lowest site. Molecules with a spin, such as O₂, were left out, as PET-MAD has none. CO₂ was only started straight, and its lowest try stayed nearly so. Bent and bonded to the face, it might bind far more strongly. No try has a value in DFT, so these have no error bar.

## Warnings and later runs

These are from the report's output for this calculation, and apply here too.

PET-MAD usually overbinds CO₂. On other faces, DFT bound it more weakly in 95% of 257 checks, by a median of 0.15 eV, or 28%.
